# Powder patterns and thermal motion: KV12Ag2Au9O36, polymorph S420

DFT here is VASP in r²SCAN+rVV10.

The nominal charges in KV12Ag2Au9O36 are K +1, V +5, Ag +1, Au +1 and O -2.

The phonons here are calculated in the learned interatomic potential that was used for the structure search.

A powder pattern is how a laboratory would recognise the phase. The lines' places follow from the cell by Bragg's law, λ = 2d sin θ, and their strengths from the structure factor F = Σ f·exp(−2π² g·U·g)·exp(2πi g·r), summed over the atoms. Here g is the reciprocal vector of length 1/d, r an atom's place, U its tensor of mean square displacements, and f its scattering strength. For X-rays f starts at the atomic number and falls with sin θ/λ, and for neutrons it's a fixed length, which doesn't grow with the atomic number. Both come from standard tables for neutral, natural atoms. The wavelength is set to λ = 1.5406 Å (copper Kα₁) throughout.

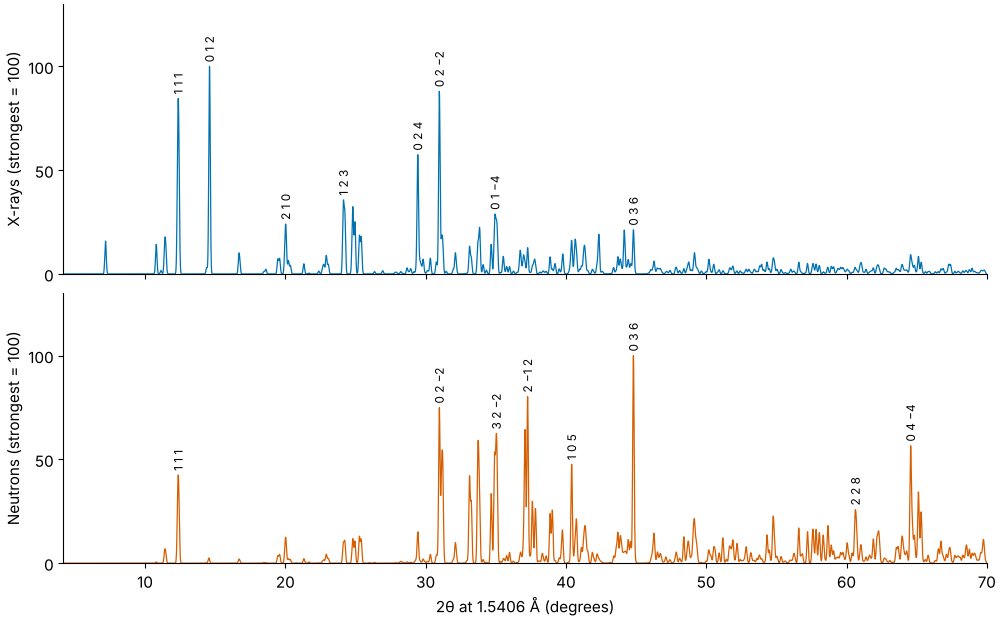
The calculated powder pattern of S420, for X-rays (top) and neutrons (bottom). Lines are given a full width of 0.12°, and some strong peaks are labelled, in the conventional cell of S420, by the reflection that adds the most at their top.

## Polymorph S420

DFT's static cell, in P1, has a = 8.767, b = 9.452 and c = 13.372 Å, with α = 71.2°, β = 89.8° and γ = 62.5°. The thermal strain comes from the learned potential's phonons in twelve strained cells. To first order it is the elastic compliance times Σ E·γ/V, where E is a mode's energy with its zero-point part, γ its Grüneisen tensor and V the volume. At 300 K that gives 0.96%, 2.11% and −1.08% along a, b and c. The cell then has a = 8.851, b = 9.651 and c = 13.230 Å, with α = 70.8°, β = 89.8° and γ = 62.2°, which is 1.4% larger in volume. The fractional coordinates are left as DFT's.

### Thermal motion

An atom of mass m has U = Σ E·e·e*/(m·ω²), averaged over the mesh's wave vectors and summed over the branches, where E is a mode's energy with its zero-point part and e the atom's part of its eigenvector. These come from the learned potential's harmonic phonons, on a mesh of 8×8×4. A finite mesh misses a little of the longest waves' motion. At 300 K the distinct sites have the following, in Å², with B = 8π²U for the mean.

| Element and Wyckoff letter | x | y | z | Least U | Middle | Greatest | Mean U | B |
| --- | --- | --- | --- | --- | --- | --- | --- | --- |
| O a | 0.0878 | 0.0860 | 0.1177 | 0.0136 | 0.0300 | 0.0463 | 0.0300 | 2.37 |
| O a | 0.1490 | 0.2495 | 0.2277 | 0.0213 | 0.0270 | 0.0315 | 0.0266 | 2.10 |
| O a | 0.7037 | 0.4154 | 0.9177 | 0.0174 | 0.0268 | 0.0461 | 0.0301 | 2.38 |
| O a | 0.9647 | 0.0681 | 0.3157 | 0.0142 | 0.0218 | 0.0363 | 0.0241 | 1.90 |
| O a | 0.3827 | 0.7443 | 0.7629 | 0.0167 | 0.0340 | 0.0516 | 0.0341 | 2.69 |
| O a | 0.8069 | 0.3806 | 0.1308 | 0.0146 | 0.0252 | 0.0348 | 0.0249 | 1.96 |
| O a | 0.0258 | 0.9448 | 0.6898 | 0.0131 | 0.0194 | 0.0388 | 0.0238 | 1.88 |
| O a | 0.7655 | 0.9035 | 0.4014 | 0.0213 | 0.0235 | 0.0359 | 0.0269 | 2.12 |
| O a | 0.1762 | 0.6041 | 0.8476 | 0.0137 | 0.0171 | 0.0286 | 0.0198 | 1.56 |
| O a | 0.1836 | 0.8806 | 0.8961 | 0.0136 | 0.0284 | 0.0493 | 0.0304 | 2.40 |
| O a | 0.6587 | 0.1253 | 0.6222 | 0.0206 | 0.0240 | 0.0365 | 0.0270 | 2.13 |
| O a | 0.1094 | 0.5665 | 0.0617 | 0.0131 | 0.0257 | 0.0330 | 0.0239 | 1.89 |
| O a | 0.7260 | 0.7731 | 0.7524 | 0.0168 | 0.0277 | 0.0297 | 0.0248 | 1.96 |
| O a | 0.8391 | 0.8787 | 0.8846 | 0.0189 | 0.0225 | 0.0317 | 0.0244 | 1.93 |
| O a | 0.3296 | 0.1095 | 0.5994 | 0.0135 | 0.0343 | 0.0414 | 0.0297 | 2.35 |
| O a | 0.6414 | 0.7138 | 0.9563 | 0.0146 | 0.0254 | 0.0342 | 0.0247 | 1.95 |
| O a | 0.0515 | 0.4584 | 0.4553 | 0.0199 | 0.0248 | 0.0329 | 0.0259 | 2.04 |
| O a | 0.4701 | 0.0581 | 0.8042 | 0.0133 | 0.0214 | 0.0305 | 0.0218 | 1.72 |
| O a | 0.6930 | 0.6247 | 0.3709 | 0.0138 | 0.0358 | 0.0424 | 0.0307 | 2.42 |
| O a | 0.4593 | 0.5308 | 0.0323 | 0.0202 | 0.0274 | 0.0335 | 0.0270 | 2.14 |
| O a | 0.8517 | 0.2974 | 0.5377 | 0.0141 | 0.0268 | 0.0342 | 0.0250 | 1.98 |
| O a | 0.8243 | 0.5817 | 0.5803 | 0.0190 | 0.0297 | 0.0324 | 0.0270 | 2.14 |
| O a | 0.3633 | 0.7437 | 0.2578 | 0.0207 | 0.0318 | 0.0353 | 0.0293 | 2.31 |
| O a | 0.7878 | 0.2237 | 0.7487 | 0.0160 | 0.0283 | 0.0364 | 0.0269 | 2.12 |
| O a | 0.3966 | 0.4519 | 0.4421 | 0.0136 | 0.0310 | 0.0420 | 0.0289 | 2.28 |
| O a | 0.4732 | 0.5619 | 0.5869 | 0.0185 | 0.0343 | 0.0436 | 0.0322 | 2.54 |
| O a | 0.9990 | 0.7804 | 0.2806 | 0.0135 | 0.0262 | 0.0441 | 0.0280 | 2.21 |
| O a | 0.2826 | 0.3991 | 0.6488 | 0.0131 | 0.0202 | 0.0299 | 0.0211 | 1.67 |
| O a | 0.7251 | 0.1056 | 0.1023 | 0.0188 | 0.0234 | 0.0347 | 0.0256 | 2.02 |
| O a | 0.1256 | 0.7366 | 0.4878 | 0.0133 | 0.0204 | 0.0393 | 0.0243 | 1.92 |
| O a | 0.3617 | 0.2763 | 0.0191 | 0.0132 | 0.0188 | 0.0278 | 0.0199 | 1.57 |
| O a | 0.1064 | 0.2148 | 0.7285 | 0.0193 | 0.0221 | 0.0341 | 0.0252 | 1.99 |
| O a | 0.5294 | 0.9436 | 0.1884 | 0.0144 | 0.0295 | 0.0403 | 0.0281 | 2.22 |
| O a | 0.5004 | 0.2287 | 0.2273 | 0.0145 | 0.0282 | 0.0395 | 0.0274 | 2.16 |
| O a | 0.9969 | 0.4356 | 0.9496 | 0.0187 | 0.0213 | 0.0330 | 0.0243 | 1.92 |
| O a | 0.3882 | 0.9041 | 0.3808 | 0.0133 | 0.0412 | 0.0748 | 0.0431 | 3.40 |
| K a | 0.4958 | 0.3654 | 0.8161 | 0.0174 | 0.0207 | 0.0319 | 0.0233 | 1.84 |
| V a | 0.0025 | 0.1943 | 0.1971 | 0.0122 | 0.0130 | 0.0211 | 0.0155 | 1.22 |
| V a | 0.9636 | 0.8719 | 0.3703 | 0.0121 | 0.0130 | 0.0210 | 0.0154 | 1.21 |
| V a | 0.1934 | 0.7991 | 0.8021 | 0.0123 | 0.0126 | 0.0179 | 0.0143 | 1.13 |
| V a | 0.8317 | 0.1503 | 0.6534 | 0.0131 | 0.0138 | 0.0218 | 0.0163 | 1.28 |
| V a | 0.6704 | 0.8556 | 0.8464 | 0.0130 | 0.0149 | 0.0180 | 0.0153 | 1.21 |
| V a | 0.6587 | 0.5058 | 0.0053 | 0.0151 | 0.0155 | 0.0203 | 0.0170 | 1.34 |
| V a | 0.8544 | 0.4924 | 0.4891 | 0.0129 | 0.0183 | 0.0187 | 0.0166 | 1.31 |
| V a | 0.4942 | 0.8049 | 0.3001 | 0.0122 | 0.0132 | 0.0243 | 0.0166 | 1.31 |
| V a | 0.3243 | 0.5354 | 0.5354 | 0.0117 | 0.0135 | 0.0186 | 0.0146 | 1.15 |
| V a | 0.2989 | 0.1927 | 0.6932 | 0.0117 | 0.0143 | 0.0184 | 0.0148 | 1.17 |
| V a | 0.5280 | 0.1413 | 0.1358 | 0.0122 | 0.0139 | 0.0191 | 0.0151 | 1.19 |
| V a | 0.1614 | 0.4727 | 0.9732 | 0.0116 | 0.0128 | 0.0179 | 0.0141 | 1.11 |
| Ag a | 0.5805 | 0.6988 | 0.6525 | 0.0200 | 0.0212 | 0.0410 | 0.0274 | 2.16 |
| Ag a | 0.9729 | 0.6676 | 0.6722 | 0.0229 | 0.0247 | 0.1173 | 0.0550 | 4.34 |
| Au a | 0.3617 | 0.0146 | 0.4857 | 0.0129 | 0.0209 | 0.0319 | 0.0219 | 1.73 |
| Au a | 0.7078 | 0.0165 | 0.5108 | 0.0184 | 0.0222 | 0.0290 | 0.0232 | 1.83 |
| Au a | 0.0572 | 0.6726 | 0.1718 | 0.0125 | 0.0169 | 0.0229 | 0.0175 | 1.38 |
| Au a | 0.1005 | 0.3565 | 0.3399 | 0.0186 | 0.0200 | 0.0226 | 0.0204 | 1.61 |
| Au a | 0.4087 | 0.6373 | 0.1459 | 0.0190 | 0.0197 | 0.0263 | 0.0217 | 1.71 |
| Au a | 0.4485 | 0.3405 | 0.3348 | 0.0132 | 0.0210 | 0.0233 | 0.0192 | 1.51 |
| Au a | 0.7908 | 0.9850 | 0.9971 | 0.0152 | 0.0207 | 0.0220 | 0.0193 | 1.52 |
| Au a | 0.0476 | 0.3221 | 0.8403 | 0.0180 | 0.0195 | 0.0225 | 0.0200 | 1.58 |
| Au a | 0.1331 | 0.9840 | 0.0064 | 0.0136 | 0.0178 | 0.0218 | 0.0177 | 1.40 |

| T (K) | Mean U of O | Mean U of K | Mean U of V | Mean U of Ag | Mean U of Au |
| --- | --- | --- | --- | --- | --- |
| 0 | 0.0048 | 0.0041 | 0.0019 | 0.0032 | 0.0016 |
| 100 | 0.0105 | 0.0086 | 0.0056 | 0.0141 | 0.0069 |
| 200 | 0.0185 | 0.0158 | 0.0105 | 0.0276 | 0.0134 |
| 300 | 0.0269 | 0.0233 | 0.0154 | 0.0412 | 0.0201 |
| 400 | 0.0354 | 0.0309 | 0.0205 | 0.0549 | 0.0267 |
| 600 | 0.0526 | 0.0461 | 0.0305 | 0.0822 | 0.0401 |
| 900 | 0.0785 | 0.0691 | 0.0457 | 0.1232 | 0.0601 |

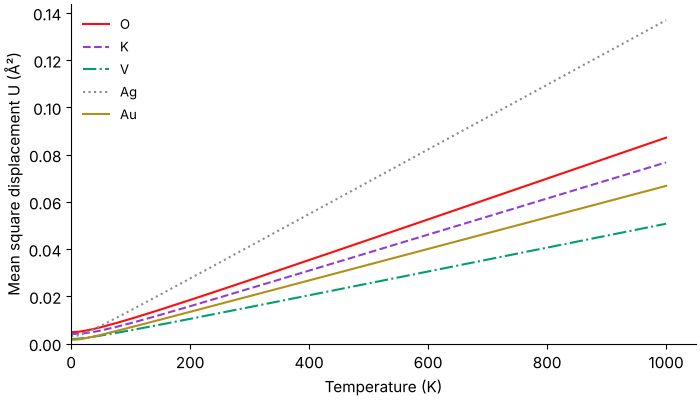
The harmonic mean square displacement along one direction in S420, averaged over directions and over each element's atoms. What remains at 0 K is zero-point motion.

### The strongest X-ray line, worked through

For 0 1 2, d = 6.0630 Å, so 2θ = 14.60° and sin θ/λ = 0.0825 per Å. Each element's sum is over its atoms in the calculated cell of 60, and holds their phases and thermal factors.

| Element | f (electrons) | Sum, real part | Imaginary part |
| --- | --- | --- | --- |
| O | 7.47 | −14.442 | −0.083 |
| K | 17.26 | 0.989 | −0.015 |
| V | 21.13 | −10.463 | −0.086 |
| Ag | 44.83 | 1.973 | 0.098 |
| Au | 76.30 | 8.743 | −0.024 |

Adding f times each sum gives |F| = 443.7 electrons. The line's strength is |F|² times the number of equivalent reflections, 2, times the Lorentz and polarisation factor (1 + cos²2θ)/(sin²θ·cos θ) = 120.9. Neutrons have the same form without the factor 1 + cos²2θ.

### Lines

From 2θ = 3.1° to 70°, 388 distinct reflections reach 1% of the strongest for X-rays or for neutrons. These are the 150 strongest. Reflections that overlap are listed apart.

| h k l | d (Å) | 2θ (°) | Equivalents | X-ray F (electrons) | X-ray strength (strongest = 100) | Neutron F (fm) | Neutron strength (strongest = 100) |
| --- | --- | --- | --- | --- | --- | --- | --- |
| 0 0 1 | 12.2955 | 7.18 | 2 | 87.7 | 16.4 | 0.3 | 0.0 |
| 0 1 1 | 8.1861 | 10.80 | 2 | 125.3 | 14.7 | 4.2 | 0.6 |
| 1 1 0 | 7.7550 | 11.40 | 2 | 120.8 | 12.2 | 12.8 | 5.1 |
| 1 0 0 | 7.7063 | 11.47 | 2 | 117.8 | 11.5 | 11.5 | 4.1 |
| 1 1 1 | 7.1693 | 12.34 | 2 | 286.6 | 58.8 | 32.7 | 28.6 |
| 1 0 −1 | 7.1288 | 12.41 | 2 | 271.1 | 52.0 | 31.9 | 27.0 |
| 1 1 −1 | 6.0825 | 14.55 | 2 | 87.5 | 3.9 | 11.2 | 2.4 |
| 0 1 2 | 6.0630 | 14.60 | 2 | 443.7 | 100.0 | 2.2 | 0.1 |
| 1 1 2 | 5.3065 | 16.69 | 2 | 144.9 | 8.1 | 10.2 | 1.5 |
| 1 2 0 | 4.5568 | 19.46 | 2 | 160.1 | 7.2 | 18.0 | 3.5 |
| 1 −1 0 | 4.5272 | 19.59 | 2 | 163.9 | 7.5 | 19.8 | 4.2 |
| 1 1 −2 | 4.4429 | 19.97 | 2 | 164.8 | 7.3 | 18.1 | 3.4 |
| 1 0 2 | 4.4346 | 20.01 | 2 | 166.7 | 7.4 | 20.5 | 4.3 |
| 2 1 0 | 4.4254 | 20.05 | 2 | 242.4 | 15.6 | 27.4 | 7.7 |
| 1 2 2 | 4.3888 | 20.22 | 2 | 158.0 | 6.5 | 14.5 | 2.1 |
| 2 2 1 | 3.9058 | 22.75 | 2 | 141.1 | 4.1 | 13.1 | 1.4 |
| 2 2 0 | 3.8775 | 22.92 | 2 | 200.1 | 8.0 | 22.0 | 3.8 |
| 2 0 0 | 3.8531 | 23.06 | 2 | 152.9 | 4.6 | 17.1 | 2.3 |
| 1 2 3 | 3.6850 | 24.13 | 2 | 430.9 | 33.4 | 35.5 | 9.0 |
| −1 1 3 | 3.6685 | 24.24 | 2 | 397.8 | 28.2 | 38.0 | 10.3 |
| 2 1 −2 | 3.5911 | 24.77 | 2 | 190.6 | 6.2 | 19.3 | 2.5 |
| 0 2 3 | 3.5889 | 24.79 | 2 | 161.5 | 4.4 | 3.2 | 0.1 |
| 2 2 2 | 3.5847 | 24.82 | 2 | 371.7 | 23.5 | 37.4 | 9.5 |
| 2 0 −2 | 3.5644 | 24.96 | 2 | 389.8 | 25.5 | 40.0 | 10.8 |
| 2 2 −1 | 3.5202 | 25.28 | 2 | 337.4 | 18.6 | 44.4 | 13.0 |
| 2 0 1 | 3.5024 | 25.41 | 2 | 332.4 | 17.9 | 42.0 | 11.5 |
| 0 2 4 | 3.0315 | 29.44 | 2 | 645.0 | 49.2 | 43.6 | 9.3 |
| 2 0 2 | 3.0300 | 29.45 | 2 | 236.1 | 6.6 | 35.0 | 6.0 |
| 2 3 2 | 3.0167 | 29.59 | 2 | 211.7 | 5.2 | 14.0 | 1.0 |
| −2 1 2 | 2.9932 | 29.83 | 2 | 237.5 | 6.5 | 19.7 | 1.9 |
| 2 −1 0 | 2.9438 | 30.34 | 2 | 229.1 | 5.8 | 30.6 | 4.3 |
| 3 2 0 | 2.9045 | 30.76 | 2 | 228.1 | 5.6 | 27.7 | 3.5 |
| 0 2 −2 | 2.8844 | 30.98 | 2 | 925.3 | 90.8 | 131.2 | 76.7 |
| 3 2 1 | 2.8706 | 31.13 | 2 | 366.9 | 14.1 | 91.8 | 37.2 |
| 3 1 −1 | 2.8627 | 31.22 | 2 | 363.7 | 13.8 | 99.3 | 43.4 |
| 3 2 −1 | 2.7847 | 32.12 | 2 | 317.0 | 9.9 | 47.4 | 9.4 |
| 1 3 −1 | 2.7021 | 33.13 | 2 | 364.8 | 12.2 | 102.4 | 41.3 |
| 1 −2 1 | 2.6919 | 33.26 | 2 | 216.5 | 4.3 | 82.3 | 26.5 |
| 1 2 −3 | 2.6562 | 33.72 | 2 | 354.6 | 11.1 | 106.1 | 42.9 |
| 1 −1 3 | 2.6505 | 33.79 | 2 | 236.0 | 4.9 | 87.8 | 29.2 |
| 0 3 0 | 2.6459 | 33.85 | 2 | 427.7 | 16.0 | 62.9 | 14.9 |
| 2 0 −4 | 2.6446 | 33.87 | 2 | 212.4 | 3.9 | 18.7 | 1.3 |
| 3 3 1 | 2.6270 | 34.10 | 2 | 232.6 | 4.7 | 21.7 | 1.8 |
| 3 3 0 | 2.5850 | 34.67 | 2 | 413.4 | 14.2 | 97.5 | 34.4 |
| 3 0 0 | 2.5688 | 34.90 | 2 | 414.9 | 14.1 | 107.7 | 41.5 |
| 0 1 −4 | 2.5653 | 34.95 | 2 | 436.7 | 15.6 | 61.5 | 13.5 |
| 3 2 −2 | 2.5599 | 35.02 | 2 | 430.8 | 15.1 | 107.4 | 41.0 |
| 3 1 2 | 2.5552 | 35.09 | 2 | 399.4 | 12.9 | 96.7 | 33.1 |
| 3 3 2 | 2.5533 | 35.12 | 2 | 260.3 | 5.5 | 12.2 | 0.5 |
| 2 1 4 | 2.5250 | 35.53 | 2 | 228.4 | 4.1 | 15.5 | 0.8 |
| −2 1 4 | 2.4941 | 35.98 | 2 | 218.6 | 3.7 | 40.0 | 5.4 |
| 3 1 −3 | 2.4441 | 36.74 | 2 | 344.1 | 8.7 | 21.1 | 1.5 |
| 3 0 1 | 2.4290 | 36.98 | 2 | 348.2 | 8.7 | 53.8 | 9.3 |
| 2 3 −2 | 2.4223 | 37.09 | 2 | 272.1 | 5.3 | 142.7 | 65.2 |
| 2 −1 2 | 2.4107 | 37.27 | 2 | 375.5 | 10.0 | 159.1 | 80.3 |
| 3 3 3 | 2.3898 | 37.61 | 2 | 222.1 | 3.4 | 97.8 | 29.8 |
| −2 2 2 | 2.3818 | 37.74 | 2 | 237.3 | 3.9 | 9.0 | 0.3 |
| 3 0 −3 | 2.3763 | 37.83 | 2 | 195.2 | 2.6 | 91.4 | 25.8 |
| −1 3 2 | 2.3476 | 38.31 | 2 | 107.5 | 0.8 | 38.4 | 4.4 |
| 1 4 1 | 2.3150 | 38.87 | 2 | 308.3 | 6.1 | 84.2 | 20.8 |
| −1 3 1 | 2.3059 | 39.03 | 2 | 162.3 | 1.7 | 93.0 | 25.2 |
| 3 1 3 | 2.2941 | 39.24 | 2 | 248.0 | 3.9 | 17.8 | 0.9 |
| 0 3 5 | 2.2660 | 39.75 | 2 | 191.6 | 2.3 | 63.4 | 11.3 |
| 2 −2 0 | 2.2636 | 39.79 | 2 | 321.6 | 6.3 | 19.4 | 1.1 |
| 1 1 −5 | 2.2309 | 40.40 | 2 | 277.4 | 4.6 | 80.2 | 17.6 |
| 1 0 5 | 2.2300 | 40.42 | 2 | 196.5 | 2.3 | 91.6 | 23.0 |
| 3 4 2 | 2.2299 | 40.42 | 2 | 382.3 | 8.7 | 55.8 | 8.5 |
| 2 3 5 | 2.2174 | 40.66 | 2 | 163.0 | 1.6 | 43.6 | 5.2 |
| −3 1 1 | 2.2174 | 40.66 | 2 | 360.6 | 7.6 | 28.4 | 2.2 |
| 2 0 4 | 2.2173 | 40.66 | 2 | 310.7 | 5.6 | 23.3 | 1.5 |
| 4 2 0 | 2.2127 | 40.75 | 2 | 138.7 | 1.1 | 62.3 | 10.5 |
| −3 1 2 | 2.2122 | 40.76 | 2 | 377.2 | 8.3 | 59.9 | 9.7 |
| 2 4 4 | 2.1944 | 41.10 | 2 | 192.1 | 2.1 | 52.1 | 7.2 |
| 3 2 4 | 2.1864 | 41.26 | 2 | 373.3 | 7.9 | 57.5 | 8.7 |
| 3 1 −4 | 2.1825 | 41.34 | 2 | 396.2 | 8.8 | 56.4 | 8.4 |
| −2 2 4 | 2.1807 | 41.37 | 2 | 200.5 | 2.3 | 44.2 | 5.1 |
| 0 2 6 | 2.1778 | 41.43 | 2 | 166.9 | 1.6 | 47.2 | 5.8 |
| 3 0 −4 | 2.1715 | 41.55 | 2 | 153.0 | 1.3 | 45.6 | 5.4 |
| 3 4 3 | 2.1553 | 41.88 | 2 | 179.8 | 1.8 | 42.2 | 4.6 |
| 0 4 2 | 2.1325 | 42.35 | 2 | 593.7 | 18.8 | 22.8 | 1.3 |
| 4 3 −1 | 2.0696 | 43.70 | 2 | 412.9 | 8.5 | 78.9 | 14.8 |
| 4 1 1 | 2.0623 | 43.86 | 2 | 373.3 | 6.9 | 70.5 | 11.8 |
| 1 3 6 | 2.0581 | 43.96 | 2 | 237.3 | 2.8 | 57.9 | 7.9 |
| 0 0 6 | 2.0493 | 44.16 | 2 | 610.3 | 18.1 | 26.6 | 1.7 |
| −1 3 5 | 2.0372 | 44.44 | 2 | 237.1 | 2.7 | 57.9 | 7.8 |
| 3 4 4 | 2.0301 | 44.60 | 2 | 266.2 | 3.4 | 65.0 | 9.7 |
| 0 3 6 | 2.0210 | 44.81 | 2 | 611.9 | 17.6 | 209.3 | 100.0 |
| 3 0 3 | 2.0200 | 44.83 | 2 | 287.6 | 3.9 | 30.8 | 2.2 |
| 2 2 6 | 1.9642 | 46.18 | 2 | 187.2 | 1.5 | 44.2 | 4.2 |
| 2 0 −6 | 1.9605 | 46.27 | 2 | 205.8 | 1.9 | 56.4 | 6.9 |
| 3 0 −5 | 1.9601 | 46.28 | 2 | 298.5 | 3.9 | 55.3 | 6.6 |
| −2 1 6 | 1.9506 | 46.52 | 2 | 213.0 | 2.0 | 48.7 | 5.1 |
| 3 4 5 | 1.8790 | 48.40 | 2 | 254.3 | 2.6 | 77.2 | 11.9 |
| −3 1 5 | 1.8680 | 48.71 | 2 | 209.0 | 1.7 | 60.0 | 7.1 |
| 1 5 3 | 1.8550 | 49.07 | 2 | 208.1 | 1.7 | 79.8 | 12.5 |
| −2 3 4 | 1.8520 | 49.16 | 2 | 247.2 | 2.3 | 63.4 | 7.8 |
| −3 2 3 | 1.8516 | 49.17 | 2 | 308.9 | 3.6 | 51.2 | 5.1 |
| 3 5 4 | 1.8049 | 50.53 | 2 | 179.6 | 1.2 | 51.6 | 5.0 |
| 0 3 7 | 1.8015 | 50.63 | 2 | 51.0 | 0.1 | 55.5 | 5.7 |
| −3 2 4 | 1.7916 | 50.93 | 2 | 171.3 | 1.0 | 45.9 | 3.9 |
| 1 1 7 | 1.7839 | 51.16 | 2 | 99.8 | 0.3 | 52.8 | 5.1 |
| 1 0 −7 | 1.7831 | 51.19 | 2 | 156.8 | 0.9 | 62.4 | 7.1 |
| 3 3 6 | 1.7688 | 51.63 | 2 | 175.0 | 1.0 | 54.6 | 5.4 |
| 3 0 −6 | 1.7631 | 51.81 | 2 | 194.8 | 1.3 | 46.9 | 3.9 |
| 4 4 −2 | 1.7601 | 51.91 | 2 | 198.1 | 1.3 | 65.0 | 7.5 |
| 4 0 2 | 1.7512 | 52.19 | 2 | 191.5 | 1.2 | 59.4 | 6.2 |
| 2 2 7 | 1.7210 | 53.18 | 2 | 131.6 | 0.6 | 50.2 | 4.3 |
| 0 5 4 | 1.6871 | 54.34 | 2 | 428.0 | 5.6 | 89.6 | 13.3 |
| 5 4 0 | 1.6825 | 54.50 | 2 | 292.9 | 2.6 | 62.5 | 6.4 |
| 5 1 0 | 1.6750 | 54.76 | 2 | 337.9 | 3.4 | 80.8 | 10.7 |
| 5 3 −2 | 1.6745 | 54.78 | 2 | 306.2 | 2.8 | 77.7 | 9.9 |
| 5 2 2 | 1.6722 | 54.86 | 2 | 329.4 | 3.2 | 69.2 | 7.8 |
| 5 4 3 | 1.6250 | 56.59 | 2 | 39.9 | 0.0 | 50.7 | 4.0 |
| 0 1 8 | 1.6250 | 56.59 | 2 | 447.3 | 5.5 | 92.4 | 13.2 |
| 5 1 −3 | 1.6179 | 56.86 | 2 | 80.1 | 0.2 | 50.8 | 4.0 |
| 3 5 6 | 1.6089 | 57.21 | 2 | 301.9 | 2.5 | 61.0 | 5.7 |
| 3 5 −2 | 1.6085 | 57.23 | 2 | 322.5 | 2.8 | 81.8 | 10.2 |
| 3 −2 2 | 1.5994 | 57.58 | 2 | 300.5 | 2.4 | 87.7 | 11.6 |
| 3 4 −4 | 1.5931 | 57.83 | 2 | 341.1 | 3.1 | 94.6 | 13.4 |
| 3 −1 4 | 1.5870 | 58.08 | 2 | 299.1 | 2.3 | 85.6 | 10.9 |
| 2 6 4 | 1.5806 | 58.33 | 2 | 148.5 | 0.6 | 91.0 | 12.2 |
| −2 4 4 | 1.5722 | 58.67 | 2 | 258.3 | 1.7 | 106.7 | 16.7 |
| −3 1 7 | 1.5664 | 58.91 | 2 | 362.0 | 3.3 | 77.1 | 8.7 |
| 1 1 8 | 1.5624 | 59.08 | 2 | 234.0 | 1.4 | 54.1 | 4.2 |
| 2 6 5 | 1.5394 | 60.05 | 2 | 266.5 | 1.7 | 79.2 | 8.9 |
| 2 2 8 | 1.5263 | 60.62 | 2 | 261.0 | 1.6 | 114.5 | 18.3 |
| 2 0 −8 | 1.5245 | 60.70 | 2 | 195.3 | 0.9 | 96.5 | 13.0 |
| 1 6 4 | 1.5230 | 60.77 | 2 | 196.3 | 0.9 | 53.1 | 3.9 |
| −3 3 5 | 1.5172 | 61.02 | 2 | 361.1 | 3.0 | 68.9 | 6.5 |
| 3 5 7 | 1.4977 | 61.90 | 2 | 274.3 | 1.7 | 81.2 | 8.9 |
| 1 6 5 | 1.4923 | 62.15 | 2 | 353.1 | 2.8 | 89.3 | 10.7 |
| −3 2 7 | 1.4900 | 62.26 | 2 | 223.1 | 1.1 | 72.9 | 7.1 |
| −1 5 5 | 1.4883 | 62.34 | 2 | 258.8 | 1.5 | 75.9 | 7.7 |
| 3 6 6 | 1.4629 | 63.55 | 2 | 353.0 | 2.7 | 74.7 | 7.3 |
| 4 6 5 | 1.4605 | 63.66 | 2 | 203.0 | 0.9 | 64.2 | 5.3 |
| 4 5 −3 | 1.4552 | 63.92 | 2 | 342.8 | 2.5 | 74.3 | 7.1 |
| −3 3 6 | 1.4538 | 63.99 | 2 | 358.1 | 2.7 | 83.6 | 9.0 |
| 4 −1 3 | 1.4477 | 64.29 | 2 | 256.7 | 1.4 | 62.5 | 5.0 |
| 0 4 −4 | 1.4422 | 64.57 | 2 | 632.7 | 8.3 | 206.9 | 54.4 |
| 1 2 9 | 1.4407 | 64.64 | 2 | 265.7 | 1.5 | 73.8 | 6.9 |
| −1 1 9 | 1.4396 | 64.70 | 2 | 329.1 | 2.2 | 89.9 | 10.3 |
| 3 4 8 | 1.4367 | 64.84 | 2 | 347.9 | 2.5 | 76.1 | 7.3 |
| −3 1 8 | 1.4317 | 65.10 | 2 | 375.0 | 2.8 | 84.0 | 8.9 |
| 6 4 −1 | 1.4310 | 65.14 | 2 | 531.5 | 5.7 | 138.1 | 24.0 |
| 6 2 1 | 1.4273 | 65.32 | 2 | 511.2 | 5.3 | 136.1 | 23.2 |
| 4 5 7 | 1.4007 | 66.73 | 2 | 212.6 | 0.9 | 70.2 | 6.0 |
| −4 1 7 | 1.3934 | 67.12 | 2 | 204.4 | 0.8 | 58.2 | 4.1 |
| 2 2 9 | 1.3683 | 68.52 | 2 | 200.2 | 0.7 | 61.1 | 4.4 |
| 0 6 6 | 1.3644 | 68.75 | 2 | 302.2 | 1.6 | 66.9 | 5.2 |
| 4 7 4 | 1.3468 | 69.77 | 2 | 101.4 | 0.2 | 70.5 | 5.7 |

## Limits

As a test, six supercells were drawn from the harmonic phonons' own distribution of displacements, with zero-point motion. This is the rms force that the harmonic constants miss in them, as a share of the whole, at the first of 100, 300 and 600 K where it passes 40%. The test's supercell is smaller than the phonons', and has harmonic constants of its own. A large share need not shift an element's mean frequency much.

| T (K) | All atoms of S420 | O | K | V | Ag | Au |
| --- | --- | --- | --- | --- | --- | --- |
| 300 | 31% | 32% | 60% | 27% | 74% | 33% |
| 600 | 47% | 48% | 71% | 40% | 89% | 55% |

Texture, absorption, anomalous scattering and diffuse scattering are left out. In S420 47% of the rms force at 600 K isn't harmonic, so its values at that temperature and above are rough. For Ag in S420 74% of the rms force isn't harmonic at 300 K, so that element's motion is rough from there. No separate long-range electric term is added to the phonons, so the splitting of longitudinal from transverse optical modes is missing at Γ and rough near it.
